# The orderings of SrNb5Pt3 on framework F3

SrNb5Pt3 is treated as an alloy, with no charges. This lists ways in which its elements can be arranged on one framework, each relaxed, atoms and cell together. These energies come from a learned interatomic potential, not from DFT, and are for static structures at zero pressure.

Framework F3 was taken from state S111. In its cell of 36 atoms, Nb and Pt share sites, which gives 225792840 arrangements. With the shared sites taken as alike it has space group P1, and 1 symmetry operations map the cell on itself. 839 distinct ones were relaxed. A lattice cluster expansion proposed most of them, by importance sampling, but every energy is the potential's own. In 215 the atoms left the framework as they relaxed.

The mean cell, in Å and degrees: a 5.219, b 10.258, c 13.112, α 89.1, β 78.9, γ 90.0
Its other atoms, in fractional coordinates:
Sr 0.495 0.816 0.217
Sr 0.041 0.672 0.128
Sr 0.047 0.330 0.124
Sr 0.494 0.184 0.217
The shared sites:
1 0.208 0.771 0.887
2 0.667 0.875 0.966
3 0.306 0.743 0.676
4 0.826 0.875 0.586
5 0.985 0.001 0.785
6 0.997 0.002 0.210
7 0.328 0.999 0.593
8 0.664 0.001 0.401
9 0.378 0.753 0.467
10 0.912 0.753 0.381
11 0.160 0.999 0.402
12 0.834 0.129 0.587
13 0.765 0.743 0.777
14 0.142 0.004 0.004
15 0.482 0.997 0.785
16 0.646 0.127 0.974
17 0.184 0.235 0.886
18 0.165 0.507 0.925
19 0.292 0.252 0.678
20 0.856 0.377 0.564
21 0.526 0.496 0.172
22 0.012 0.494 0.749
23 0.364 0.497 0.556
24 0.692 0.502 0.362
25 0.375 0.247 0.467
26 0.917 0.247 0.377
27 0.188 0.505 0.367
28 0.852 0.629 0.571
29 0.737 0.253 0.778
30 0.642 0.381 0.962
31 0.514 0.499 0.750
32 0.630 0.621 0.968

Each line gives the elements on the shared sites in that order, the space group before relaxing if it isn't P1, the number of arrangements that symmetry makes the same as this one, the relaxed volume in Å³/atom, and the energy in meV per atom above the lowest state of SrNb5Pt3 that the search found. These are the 100 lowest of the 839, in no order.

Nb Pt Nb Nb Nb Pt Pt Pt Nb Pt Nb Nb Nb Nb Nb Nb Nb Pt Nb Nb Pt Nb Pt Nb Nb Pt Pt Nb Pt Pt Nb Nb, ×1, 18.88, +38.7
Nb Pt Nb Nb Nb Pt Pt Pt Nb Pt Pt Nb Pt Nb Nb Nb Nb Pt Nb Nb Pt Nb Pt Nb Nb Pt Nb Nb Nb Pt Nb Nb, ×1, 18.78, +33.8
Nb Pt Nb Nb Nb Pt Pt Pt Nb Pt Nb Nb Pt Nb Nb Nb Pt Pt Nb Nb Pt Nb Pt Nb Nb Pt Nb Nb Pt Nb Nb Nb, ×1, 18.82, +45.3
Nb Nb Nb Nb Nb Pt Pt Pt Nb Pt Nb Nb Pt Pt Nb Nb Nb Pt Nb Nb Pt Nb Pt Nb Nb Pt Nb Nb Pt Nb Nb Pt, ×1, 18.66, +44.0
Nb Nb Nb Nb Nb Pt Nb Pt Nb Pt Pt Nb Pt Pt Nb Pt Nb Pt Nb Nb Pt Nb Pt Nb Nb Pt Nb Nb Pt Nb Nb Nb, ×1, 18.80, +45.8
Nb Pt Nb Nb Nb Pt Nb Nb Nb Pt Pt Nb Pt Nb Nb Pt Nb Pt Nb Nb Pt Nb Pt Nb Nb Pt Nb Nb Pt Nb Nb Pt, ×1, 18.82, +38.3
Nb Pt Nb Nb Nb Pt Pt Nb Nb Pt Pt Nb Pt Nb Nb Nb Nb Pt Nb Nb Pt Nb Pt Pt Nb Pt Nb Nb Pt Nb Nb Nb, ×1, 18.83, +32.9
Nb Pt Nb Nb Nb Pt Pt Nb Nb Nb Pt Nb Pt Nb Nb Pt Nb Pt Nb Nb Pt Nb Pt Pt Nb Pt Nb Nb Pt Nb Nb Nb, ×1, 18.86, +45.3
Nb Pt Nb Nb Nb Pt Pt Nb Nb Pt Nb Nb Pt Pt Nb Nb Nb Pt Nb Nb Pt Nb Pt Nb Nb Pt Pt Nb Pt Nb Nb Nb, ×1, 18.77, +45.0
Nb Pt Nb Nb Nb Pt Pt Nb Nb Pt Pt Nb Pt Nb Nb Nb Nb Pt Nb Nb Pt Nb Pt Nb Nb Pt Nb Nb Pt Pt Nb Nb, ×1, 18.80, +20.8
Nb Pt Nb Nb Nb Pt Pt Nb Nb Pt Nb Nb Pt Nb Nb Nb Nb Pt Nb Nb Pt Nb Pt Pt Nb Pt Nb Nb Pt Pt Nb Nb, ×1, 18.84, +37.7
Nb Pt Nb Nb Nb Pt Pt Pt Nb Pt Pt Nb Pt Nb Nb Nb Nb Pt Nb Nb Pt Nb Pt Nb Nb Nb Nb Nb Pt Pt Nb Nb, ×1, 18.80, +42.1
Nb Pt Nb Nb Nb Pt Pt Nb Nb Pt Pt Nb Pt Nb Nb Pt Nb Pt Nb Nb Pt Nb Pt Nb Nb Pt Nb Nb Nb Pt Nb Nb, ×1, 18.82, +30.6
Nb Nb Nb Nb Nb Pt Pt Pt Nb Pt Pt Nb Nb Nb Nb Pt Nb Pt Nb Nb Pt Nb Pt Nb Nb Pt Nb Nb Pt Nb Nb Pt, ×1, 18.78, +33.8
Nb Nb Nb Nb Nb Pt Pt Nb Nb Pt Nb Nb Pt Pt Nb Pt Nb Pt Nb Nb Pt Nb Pt Nb Nb Pt Nb Nb Pt Nb Nb Pt, ×1, 18.73, +33.1
Nb Nb Nb Nb Nb Pt Pt Pt Nb Pt Nb Nb Pt Nb Nb Pt Nb Pt Nb Nb Pt Nb Pt Nb Nb Pt Nb Nb Pt Pt Nb Nb, ×1, 18.79, +33.9
Nb Pt Nb Nb Nb Pt Pt Pt Nb Pt Nb Nb Pt Nb Nb Pt Nb Pt Nb Nb Pt Nb Pt Nb Nb Pt Nb Nb Pt Nb Nb Nb, ×1, 18.78, +21.3
Nb Pt Nb Nb Nb Pt Pt Pt Pt Pt Nb Nb Pt Nb Nb Nb Nb Pt Nb Nb Pt Nb Pt Nb Nb Pt Nb Nb Pt Nb Nb Nb, ×1, 18.80, +45.8
Nb Nb Nb Nb Nb Pt Pt Pt Nb Pt Pt Nb Pt Nb Nb Pt Nb Pt Nb Nb Pt Nb Pt Nb Nb Pt Nb Nb Pt Nb Nb Nb, ×1, 18.78, +23.9
Nb Nb Nb Nb Nb Pt Pt Pt Nb Pt Nb Nb Pt Nb Nb Pt Nb Pt Nb Nb Pt Nb Pt Pt Nb Pt Nb Nb Pt Nb Nb Nb, ×1, 18.80, +30.3
Nb Pt Nb Nb Nb Pt Pt Nb Nb Pt Pt Nb Nb Nb Nb Pt Nb Pt Nb Nb Pt Nb Pt Nb Nb Pt Pt Nb Pt Nb Nb Nb, ×1, 18.82, +37.7
Nb Nb Nb Nb Nb Pt Nb Nb Nb Pt Pt Nb Pt Pt Nb Nb Nb Pt Nb Nb Pt Nb Pt Pt Nb Pt Nb Nb Pt Pt Nb Nb, ×1, 18.85, +41.4, left the framework
Nb Pt Nb Nb Nb Pt Pt Nb Nb Pt Pt Nb Pt Nb Nb Nb Nb Pt Nb Nb Pt Nb Nb Nb Nb Pt Pt Nb Pt Pt Nb Nb, ×1, 18.81, +36.8
Pt Pt Nb Nb Nb Pt Pt Pt Nb Pt Nb Nb Nb Nb Nb Nb Nb Pt Nb Nb Pt Nb Pt Nb Nb Pt Nb Nb Pt Pt Nb Nb, ×1, 18.79, +41.1
Nb Pt Nb Nb Nb Pt Pt Pt Nb Pt Nb Nb Nb Nb Nb Pt Nb Pt Nb Nb Pt Nb Pt Nb Nb Pt Nb Nb Pt Nb Nb Pt, ×1, 18.81, +30.6
Nb Nb Nb Nb Nb Pt Pt Nb Nb Pt Pt Nb Pt Nb Nb Pt Pt Pt Nb Nb Pt Nb Pt Nb Nb Pt Nb Nb Pt Nb Nb Nb, ×1, 18.80, +39.1
Nb Nb Nb Nb Nb Pt Pt Nb Nb Pt Nb Nb Pt Pt Nb Pt Nb Pt Nb Nb Pt Nb Pt Pt Nb Pt Nb Nb Pt Nb Nb Nb, ×1, 18.77, +45.0
Nb Nb Nb Nb Nb Pt Pt Nb Nb Pt Pt Nb Pt Pt Nb Pt Nb Pt Nb Nb Pt Nb Pt Nb Nb Pt Nb Nb Pt Nb Nb Nb, ×1, 18.78, +32.6
Nb Pt Nb Nb Nb Pt Pt Pt Nb Pt Nb Nb Pt Nb Nb Pt Nb Pt Nb Nb Pt Nb Pt Nb Nb Nb Pt Nb Pt Nb Nb Nb, ×1, 18.86, +45.3
Nb Pt Nb Nb Nb Pt Pt Nb Nb Pt Nb Nb Pt Nb Nb Pt Nb Pt Nb Nb Pt Nb Pt Nb Nb Pt Pt Nb Pt Nb Nb Nb, ×1, 18.81, +38.1
Nb Pt Nb Nb Nb Pt Pt Pt Nb Pt Nb Nb Nb Nb Nb Pt Nb Pt Nb Nb Pt Nb Pt Nb Nb Pt Nb Nb Pt Pt Nb Nb, ×1, 18.80, +33.7
Nb Nb Nb Nb Nb Pt Pt Pt Nb Pt Nb Nb Pt Nb Nb Pt Nb Pt Nb Nb Pt Nb Pt Nb Nb Pt Nb Nb Pt Nb Nb Pt, ×1, 18.80, +20.8
Nb Nb Nb Nb Nb Pt Pt Nb Nb Pt Pt Nb Nb Pt Nb Pt Nb Pt Nb Nb Pt Nb Pt Nb Nb Pt Nb Nb Pt Nb Nb Pt, ×1, 18.71, +30.8
Nb Pt Nb Nb Nb Pt Pt Nb Nb Pt Pt Nb Pt Nb Nb Pt Nb Pt Nb Nb Pt Nb Pt Nb Nb Pt Nb Nb Nb Nb Nb Pt, ×1, 18.80, +33.7
Nb Pt Nb Nb Nb Pt Pt Pt Nb Pt Nb Nb Pt Nb Nb Nb Nb Pt Nb Nb Pt Nb Nb Pt Nb Pt Nb Nb Pt Pt Nb Nb, ×1, 18.81, +36.8
Nb Pt Nb Nb Nb Pt Pt Pt Nb Pt Pt Nb Pt Nb Nb Nb Nb Pt Nb Nb Pt Nb Nb Nb Nb Pt Nb Nb Pt Pt Nb Nb, ×1, 18.79, +33.4
Nb Pt Nb Nb Nb Pt Pt Pt Nb Pt Pt Nb Nb Nb Nb Pt Nb Pt Nb Nb Pt Nb Pt Nb Nb Pt Nb Nb Pt Nb Nb Nb, ×1, 18.78, +29.9
Nb Pt Nb Nb Nb Pt Pt Pt Nb Pt Nb Nb Pt Nb Nb Pt Nb Pt Nb Nb Pt Nb Pt Nb Nb Pt Pt Nb Nb Nb Nb Nb, ×1, 18.84, +37.2
Pt Pt Nb Nb Nb Pt Pt Pt Nb Pt Nb Nb Pt Nb Nb Nb Nb Pt Nb Nb Pt Nb Pt Nb Nb Pt Nb Nb Pt Nb Nb Nb, ×1, 18.80, +39.1
Nb Pt Nb Nb Nb Pt Nb Pt Nb Pt Pt Nb Pt Nb Nb Nb Nb Pt Nb Nb Pt Nb Pt Nb Nb Pt Nb Nb Pt Pt Nb Nb, ×1, 18.79, +32.4
Nb Pt Nb Nb Nb Pt Nb Pt Nb Pt Nb Nb Pt Nb Nb Nb Nb Pt Nb Nb Pt Nb Pt Pt Nb Pt Nb Nb Pt Pt Nb Nb, ×1, 18.84, +41.2
Nb Nb Nb Nb Nb Pt Pt Nb Nb Pt Pt Nb Pt Nb Nb Pt Nb Pt Nb Nb Pt Nb Pt Nb Nb Pt Pt Nb Pt Nb Nb Nb, ×1, 18.80, +30.3
Nb Nb Nb Nb Nb Pt Nb Pt Nb Pt Nb Nb Pt Pt Nb Pt Nb Pt Nb Nb Pt Nb Pt Nb Nb Pt Nb Nb Pt Nb Nb Pt, ×1, 18.72, +36.1
Nb Pt Nb Nb Nb Pt Pt Pt Nb Pt Nb Nb Pt Nb Nb Nb Nb Pt Nb Nb Pt Nb Pt Nb Nb Pt Pt Nb Pt Nb Nb Nb, ×1, 18.83, +32.9
Pt Nb Nb Nb Nb Pt Pt Nb Nb Pt Pt Nb Pt Nb Nb Pt Nb Pt Nb Nb Pt Nb Pt Nb Nb Pt Nb Nb Pt Nb Nb Nb, ×1, 18.82, +45.3
Nb Pt Nb Nb Nb Pt Nb Nb Nb Pt Pt Nb Pt Nb Nb Pt Nb Pt Nb Nb Pt Nb Pt Pt Nb Pt Nb Nb Pt Nb Nb Nb, ×1, 18.86, +41.8
Nb Pt Nb Nb Nb Pt Pt Pt Nb Pt Nb Nb Nb Pt Nb Nb Nb Pt Nb Nb Pt Nb Pt Nb Nb Pt Nb Nb Pt Nb Nb Pt, ×1, 18.74, +44.8
Nb Pt Nb Nb Nb Pt Pt Nb Nb Pt Pt Nb Pt Nb Nb Nb Nb Pt Nb Nb Pt Nb Pt Nb Nb Pt Nb Nb Pt Nb Nb Pt, ×1, 18.80, +33.9
Nb Nb Nb Nb Nb Pt Pt Pt Nb Pt Nb Nb Pt Nb Nb Nb Nb Pt Nb Nb Pt Nb Pt Nb Nb Pt Pt Nb Pt Pt Nb Nb, ×1, 18.86, +42.3
Nb Pt Nb Nb Nb Pt Pt Nb Nb Pt Pt Nb Pt Pt Nb Nb Nb Pt Nb Nb Pt Nb Pt Nb Nb Pt Nb Nb Nb Pt Nb Nb, ×1, 18.71, +30.8
Nb Nb Nb Nb Nb Pt Pt Pt Nb Pt Nb Nb Pt Pt Nb Nb Nb Pt Nb Nb Pt Nb Pt Nb Nb Pt Nb Nb Pt Pt Nb Nb, ×1, 18.66, +44.0
Nb Pt Nb Nb Nb Pt Pt Pt Nb Pt Nb Nb Pt Pt Nb Nb Nb Pt Nb Nb Pt Nb Pt Nb Nb Pt Nb Nb Pt Nb Nb Nb, ×1, 18.78, +32.6
Nb Pt Nb Nb Nb Pt Nb Nb Nb Pt Pt Nb Pt Nb Nb Pt Nb Pt Nb Nb Pt Nb Pt Nb Nb Pt Nb Nb Pt Pt Nb Nb, ×1, 18.82, +38.2
Nb Pt Nb Nb Nb Pt Nb Pt Nb Pt Nb Nb Pt Nb Nb Nb Nb Pt Nb Nb Pt Nb Pt Nb Nb Pt Pt Nb Pt Pt Nb Nb, ×1, 18.89, +39.4
Nb Nb Nb Nb Nb Pt Pt Nb Nb Pt Pt Nb Pt Nb Nb Pt Nb Pt Nb Nb Pt Nb Pt Pt Nb Pt Nb Nb Pt Nb Nb Nb, ×1, 18.83, +32.9
Nb Pt Nb Nb Nb Pt Pt Pt Nb Pt Nb Nb Nb Nb Nb Pt Nb Pt Nb Nb Pt Nb Pt Nb Nb Pt Pt Nb Pt Nb Nb Nb, ×1, 18.84, +37.2
Nb Pt Nb Nb Nb Pt Pt Pt Nb Pt Pt Nb Pt Nb Nb Pt Nb Pt Nb Nb Pt Nb Pt Nb Nb Pt Nb Nb Nb Nb Nb Nb, ×1, 18.78, +29.9
Nb Pt Nb Nb Nb Pt Pt Nb Nb Pt Pt Nb Nb Nb Nb Pt Nb Pt Nb Nb Pt Nb Pt Nb Nb Pt Nb Nb Pt Nb Nb Pt, ×1, 18.82, +30.6
Nb Pt Nb Nb Nb Pt Pt Nb Nb Pt Nb Nb Pt Nb Nb Pt Nb Pt Nb Nb Pt Nb Pt Nb Nb Pt Nb Nb Pt Pt Nb Nb, ×1, 18.79, +35.8
Nb Pt Nb Nb Nb Pt Pt Pt Nb Pt Nb Nb Pt Nb Nb Pt Nb Pt Nb Nb Pt Nb Pt Nb Nb Pt Nb Nb Nb Pt Nb Nb, ×1, 18.81, +30.6
Nb Nb Nb Nb Nb Pt Pt Nb Nb Pt Pt Nb Pt Nb Nb Pt Nb Pt Nb Nb Pt Nb Pt Nb Nb Pt Nb Nb Pt Pt Nb Nb, ×1, 18.80, +33.9
Nb Pt Nb Nb Nb Pt Pt Pt Nb Pt Nb Nb Pt Pt Nb Nb Nb Pt Nb Nb Pt Nb Nb Nb Nb Pt Nb Nb Pt Pt Nb Nb, ×1, 18.70, +35.8
Nb Pt Nb Nb Nb Pt Pt Pt Nb Pt Pt Nb Pt Nb Nb Pt Nb Pt Nb Nb Pt Nb Pt Nb Nb Nb Nb Nb Pt Nb Nb Nb, ×1, 18.79, +40.5
Nb Pt Nb Nb Nb Pt Pt Nb Nb Pt Nb Nb Pt Nb Nb Pt Nb Pt Nb Nb Pt Nb Pt Pt Nb Pt Nb Nb Pt Nb Nb Nb, ×1, 18.81, +38.1
Nb Pt Nb Nb Nb Pt Pt Nb Nb Pt Pt Nb Pt Nb Nb Pt Nb Pt Nb Nb Pt Nb Pt Nb Nb Pt Nb Nb Pt Nb Nb Nb, ×1, 18.78, +21.3
Nb Pt Nb Nb Nb Pt Nb Pt Nb Pt Nb Nb Pt Pt Nb Nb Nb Pt Nb Nb Pt Nb Pt Nb Nb Pt Nb Nb Pt Pt Nb Nb, ×1, 18.72, +36.1
Nb Nb Nb Nb Nb Pt Pt Nb Nb Pt Nb Nb Pt Pt Nb Pt Nb Pt Nb Nb Pt Nb Pt Nb Nb Pt Pt Nb Pt Nb Nb Nb, ×1, 18.77, +45.0
Nb Pt Nb Nb Nb Pt Pt Pt Nb Pt Nb Nb Pt Nb Nb Nb Nb Pt Nb Nb Pt Nb Pt Nb Nb Pt Nb Nb Pt Pt Nb Nb, ×1, 18.80, +20.8
Nb Pt Nb Nb Nb Pt Pt Nb Nb Pt Pt Nb Nb Pt Nb Nb Nb Pt Nb Nb Pt Nb Pt Nb Nb Pt Nb Nb Pt Pt Nb Nb, ×1, 18.71, +38.0
Nb Pt Nb Nb Nb Pt Pt Nb Nb Pt Pt Nb Nb Nb Nb Nb Nb Pt Nb Nb Pt Nb Pt Nb Nb Pt Pt Nb Pt Pt Nb Nb, ×1, 18.82, +40.3
Nb Pt Nb Nb Nb Pt Pt Nb Nb Pt Pt Nb Pt Nb Nb Nb Pt Pt Nb Nb Pt Nb Pt Nb Nb Pt Nb Nb Pt Nb Nb Nb, ×1, 18.81, +45.3
Nb Nb Nb Nb Nb Pt Pt Nb Nb Pt Pt Nb Pt Pt Nb Nb Nb Pt Nb Nb Pt Nb Pt Nb Nb Pt Nb Nb Pt Nb Nb Pt, ×1, 18.66, +44.0
Nb Pt Nb Nb Nb Pt Nb Nb Nb Pt Pt Nb Pt Nb Nb Pt Nb Pt Nb Nb Pt Nb Pt Nb Nb Pt Pt Nb Pt Nb Nb Nb, ×1, 18.83, +43.3
Nb Pt Nb Nb Nb Pt Pt Pt Nb Pt Nb Nb Pt Nb Nb Nb Nb Pt Nb Nb Pt Nb Pt Pt Nb Pt Nb Nb Pt Nb Nb Nb, ×1, 18.80, +30.3
Nb Pt Nb Nb Nb Pt Pt Pt Nb Pt Pt Nb Pt Nb Nb Nb Nb Pt Nb Nb Pt Nb Pt Nb Nb Pt Nb Nb Pt Nb Nb Nb, ×1, 18.78, +24.0
Pt Pt Nb Nb Nb Pt Pt Pt Nb Pt Nb Nb Nb Nb Nb Pt Nb Pt Nb Nb Pt Nb Pt Nb Nb Pt Nb Nb Pt Nb Nb Nb, ×1, 18.77, +37.0
Nb Pt Nb Nb Nb Pt Pt Nb Nb Pt Nb Nb Pt Nb Nb Nb Nb Pt Nb Nb Pt Nb Pt Nb Nb Pt Pt Nb Pt Pt Nb Nb, ×1, 18.84, +37.7
Nb Pt Nb Nb Nb Pt Pt Pt Nb Nb Nb Nb Pt Nb Nb Pt Nb Pt Nb Nb Pt Nb Pt Nb Nb Pt Nb Nb Pt Nb Nb Pt, ×1, 18.84, +42.6
Nb Nb Nb Nb Nb Pt Pt Nb Nb Pt Pt Nb Pt Pt Nb Nb Nb Pt Nb Nb Pt Nb Pt Nb Nb Pt Nb Nb Pt Pt Nb Nb, ×1, 18.66, +44.0
Nb Pt Nb Nb Nb Pt Pt Pt Nb Pt Nb Nb Pt Nb Nb Pt Nb Pt Nb Nb Pt Nb Nb Nb Nb Pt Nb Nb Pt Pt Nb Nb, ×1, 18.81, +33.6
Nb Pt Nb Nb Nb Pt Pt Nb Nb Pt Pt Nb Pt Pt Nb Nb Nb Pt Nb Nb Pt Nb Pt Nb Nb Pt Nb Nb Pt Nb Nb Nb, ×1, 18.78, +32.6
Nb Pt Nb Nb Nb Pt Pt Nb Nb Pt Nb Nb Pt Pt Nb Nb Nb Pt Nb Nb Pt Nb Pt Pt Nb Pt Nb Nb Pt Nb Nb Nb, ×1, 18.77, +45.0
Nb Pt Nb Nb Nb Pt Nb Pt Nb Pt Nb Nb Pt Nb Nb Pt Nb Pt Nb Nb Pt Nb Pt Nb Nb Pt Nb Nb Pt Pt Nb Nb, ×1, 18.82, +38.2
Nb Pt Nb Nb Nb Pt Pt Pt Nb Pt Pt Nb Pt Nb Nb Pt Nb Pt Nb Nb Pt Nb Nb Nb Nb Pt Nb Nb Pt Nb Nb Nb, ×1, 18.78, +34.3
Nb Pt Nb Nb Nb Pt Pt Nb Nb Pt Pt Nb Pt Nb Nb Nb Nb Pt Nb Nb Pt Nb Pt Nb Nb Pt Pt Nb Pt Nb Nb Nb, ×1, 18.80, +30.3
Pt Nb Nb Nb Nb Pt Pt Pt Nb Pt Nb Nb Pt Nb Nb Pt Nb Pt Nb Nb Pt Nb Pt Nb Nb Pt Nb Nb Pt Nb Nb Nb, ×1, 18.82, +45.3
Nb Pt Nb Nb Nb Pt Pt Pt Nb Pt Nb Nb Pt Nb Nb Nb Nb Pt Nb Nb Pt Nb Pt Nb Nb Pt Nb Nb Pt Nb Nb Pt, ×1, 18.79, +33.9
Nb Pt Nb Nb Nb Pt Nb Pt Nb Pt Pt Nb Pt Nb Nb Pt Nb Pt Nb Nb Pt Nb Pt Nb Nb Pt Nb Nb Pt Nb Nb Nb, ×1, 18.78, +33.7
Nb Pt Nb Nb Nb Pt Pt Pt Nb Pt Nb Nb Pt Nb Nb Nb Nb Pt Nb Nb Pt Nb Pt Nb Pt Pt Nb Nb Nb Pt Nb Nb, ×1, 18.83, +45.2
Nb Pt Nb Nb Nb Pt Pt Pt Nb Pt Nb Nb Nb Nb Nb Nb Nb Pt Nb Nb Pt Nb Pt Pt Nb Pt Nb Nb Pt Pt Nb Nb, ×1, 18.82, +40.3
Nb Pt Nb Nb Nb Pt Pt Pt Nb Pt Pt Nb Nb Nb Nb Nb Nb Pt Nb Nb Pt Nb Pt Nb Nb Pt Nb Nb Pt Pt Nb Nb, ×1, 18.79, +32.4
Nb Pt Nb Nb Nb Pt Pt Nb Nb Pt Nb Nb Pt Pt Nb Nb Nb Pt Nb Nb Pt Nb Pt Nb Nb Pt Nb Nb Pt Pt Nb Nb, ×1, 18.73, +33.1
Nb Pt Nb Nb Nb Pt Pt Pt Nb Pt Nb Nb Pt Nb Nb Nb Nb Pt Nb Nb Pt Nb Pt Nb Nb Pt Pt Nb Nb Pt Nb Nb, ×1, 18.84, +42.5
Nb Nb Nb Nb Nb Pt Nb Pt Nb Pt Nb Nb Pt Pt Nb Pt Nb Pt Nb Nb Pt Nb Pt Nb Nb Pt Pt Nb Pt Nb Nb Nb, ×1, 18.85, +40.4
Nb Nb Nb Nb Nb Pt Pt Nb Nb Pt Pt Nb Pt Nb Nb Pt Nb Pt Nb Nb Pt Nb Pt Nb Nb Pt Nb Nb Pt Nb Nb Pt, ×1, 18.80, +20.8
Nb Pt Nb Nb Nb Pt Pt Nb Nb Pt Pt Nb Pt Nb Nb Pt Nb Pt Nb Nb Pt Nb Pt Nb Nb Pt Pt Nb Nb Nb Nb Nb, ×1, 18.82, +37.6
Nb Pt Nb Nb Nb Pt Nb Nb Nb Pt Pt Nb Pt Nb Nb Nb Nb Pt Nb Nb Pt Nb Pt Pt Nb Pt Nb Nb Pt Pt Nb Nb, ×1, 18.89, +39.4
Nb Nb Nb Nb Nb Pt Pt Pt Nb Pt Nb Nb Pt Nb Nb Pt Nb Pt Nb Nb Pt Nb Pt Nb Nb Pt Pt Nb Pt Nb Nb Nb, ×1, 18.83, +32.9
Nb Nb Nb Nb Nb Pt Pt Pt Nb Pt Nb Nb Pt Pt Nb Pt Nb Pt Nb Nb Pt Nb Pt Nb Nb Pt Nb Nb Pt Nb Nb Nb, ×1, 18.78, +32.6
Nb Pt Nb Nb Nb Pt Pt Nb Nb Pt Nb Nb Pt Nb Nb Pt Nb Pt Nb Nb Pt Nb Pt Nb Nb Pt Nb Nb Pt Nb Nb Pt, ×1, 18.79, +35.7

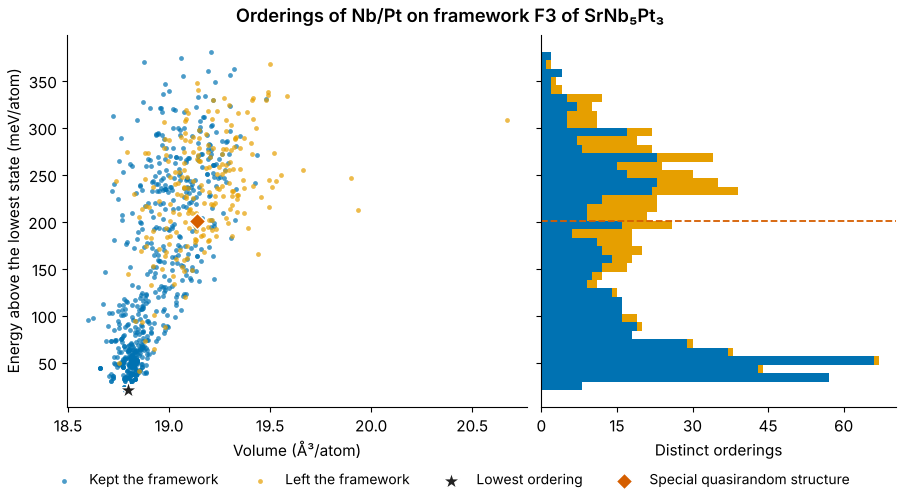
A sample of 839 orderings of Nb/Pt in the 36-atom cell of framework F3, weighted towards low energies, lies from +20.8 to +381.0 meV/atom once relaxed. The special quasirandom structure lies at +200.6. In 215 the atoms left the framework.
